# The statistical mechanics of Mn2Zn3Cu2Ni2Cl18 (part 1 of 2)

The nominal charges in Mn2Zn3Cu2Ni2Cl18 are Mn +2, Zn +2, Cu +2, Ni +2 and Cl -1. This works out the orderings within each of its polymorphs, which polymorph is lowest at each temperature, and whether it would split into other compounds. These energies come from a learned interatomic potential, not from DFT, and are for static structures at zero pressure. Heights are in meV per atom above the lowest state that the search found. A structure is given by its space group, its conventional cell in Å and degrees, and one atom of each site, with its Wyckoff position and fractional coordinates. Wave vectors and meshes refer to the primitive cell that was calculated, which isn't always the one printed. An atom's neighbours are those within 1.2 times the distance of its nearest, with each distance scaled by the two atoms' covalent radii, and any within the sum of those radii.

## Exchanges

The energy in eV to exchange two atoms and relax, from the cheapest to the dearest exchange tried:
In S1, in a cell of 54 atoms: Mn with Ni, 0.01 to 0.06; Mn with Cu, 0.08 to 0.28; Mn with Zn, 0.01 to 0.05; Ni with Cu, 0.07 to 0.17; Ni with Zn, 0.00 to 0.01; Cu with Zn, 0.04 to 0.18.
In S101, in a cell of 54 atoms: Mn with Ni, 0.03 to 0.06; Mn with Cu, 0.08 to 0.24; Mn with Zn, 0.00 to 0.03; Ni with Cu, 0.01 to 0.16; Ni with Zn, 0.00 to 0.02; Cu with Zn, 0.05 to 0.16.
In S1100, in a cell of 54 atoms: Mn with Ni, 0.01 to 0.09; Mn with Cu, 0.09 to 0.15; Mn with Zn, 0.01 to 0.05; Ni with Cu, 0.02 to 0.10; Ni with Zn, 0.00 to 0.02; Cu with Zn, 0.04 to 0.11.
In S2910, in a cell of 54 atoms: Mn with Ni, 0.00 to 0.08; Mn with Cu, 0.17 to 0.35; Mn with Zn, 0.24 to 0.28; Ni with Cu, 0.18 to 0.30; Ni with Zn, 0.61 to 0.68; Cu with Zn, 0.42 to 0.64.

## Framework F1

Framework F1 was taken from state S1. In its cell of 54 atoms, Mn, Ni, Cu and Zn share sites, which gives 643242600 arrangements. With the shared sites taken as alike it has space group P-3m1, and 36 symmetry operations map the cell on itself. 4780 distinct ones were relaxed. A lattice cluster expansion proposed most of them, by importance sampling, but every energy is the potential's own.

The lowest ordering of F1:
P1; a 6.825, b 9.122, c 18.336, α 90.7, β 91.7, γ 96.6
Mn 0.668 0.670 0.332
Mn 0.001 0.003 0.332
Mn 0.338 0.338 0.332
Mn 0.180 0.175 0.505
Zn 0.820 0.832 0.161
Zn 0.154 0.166 0.161
Zn 0.850 0.840 0.504
Zn 0.532 0.506 0.505
Zn 0.712 0.669 0.669
Zn 0.635 0.663 0.997
Cu 0.353 0.344 0.672
Cu 0.150 0.166 0.835
Cu 0.490 0.498 0.834
Cu 0.833 0.834 0.834
Ni 0.974 0.996 0.997
Ni 0.486 0.498 0.161
Ni 0.305 0.328 0.997
Ni 0.017 0.010 0.673
Cl 0.682 0.920 0.392
Cl 0.796 0.582 0.107
Cl 0.655 0.421 0.270
Cl 0.835 0.081 0.217
Cl 0.992 0.240 0.050
Cl 0.507 0.261 0.448
Cl 0.014 0.256 0.390
Cl 0.137 0.919 0.105
Cl 0.989 0.753 0.272
Cl 0.175 0.416 0.216
Cl 0.320 0.569 0.053
Cl 0.843 0.595 0.446
Cl 0.353 0.585 0.394
Cl 0.471 0.257 0.106
Cl 0.322 0.086 0.272
Cl 0.500 0.743 0.215
Cl 0.661 0.911 0.052
Cl 0.167 0.923 0.447
Cl 0.139 0.391 0.890
Cl 0.338 0.104 0.623
Cl 0.182 0.945 0.780
Cl 0.366 0.578 0.723
Cl 0.537 0.753 0.559
Cl 0.965 0.753 0.944
Cl 0.472 0.723 0.887
Cl 0.703 0.435 0.611
Cl 0.510 0.278 0.776
Cl 0.702 0.915 0.724
Cl 0.857 0.084 0.562
Cl 0.289 0.085 0.944
Cl 0.804 0.055 0.890
Cl 0.024 0.774 0.615
Cl 0.856 0.609 0.782
Cl 0.006 0.243 0.729
Cl 0.210 0.426 0.565
Cl 0.620 0.411 0.942
Mn has 6 Cl at 2.51–2.54 Å; Zn has 6 Cl at 2.36–2.64 Å; Cu has 5 or 6 Cl at 2.28–2.72 Å (uncounted ones from 2.76); Ni has 6 Cl at 2.35–2.47 Å.
Volume 20.99 Å³/atom. Energy 0.0 meV/atom.

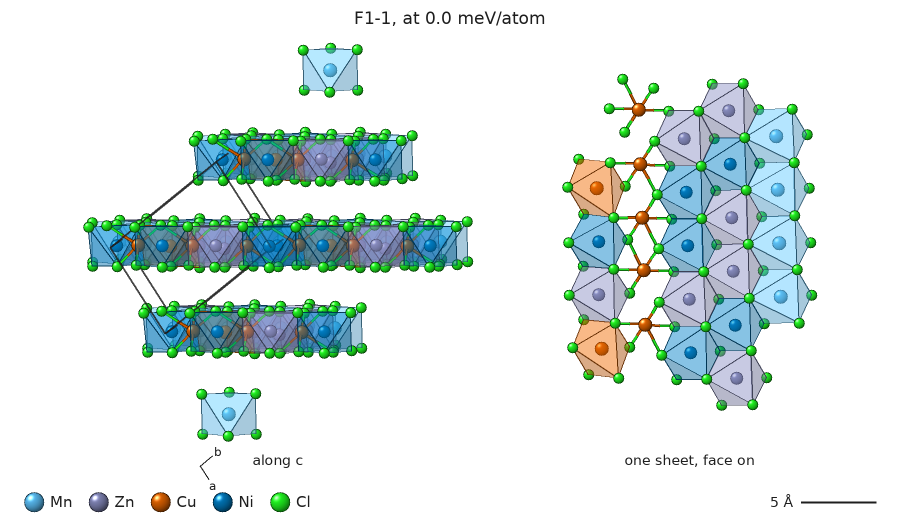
F1-1, at 0.0 meV/atom, seen along c (left) and as one sheet, face on (right), with its conventional cell outlined. Polyhedra are drawn round Mn, Zn, Cu and Ni where four to nine neighbours enclose it.

The special quasirandom structure of F1, relaxed:
P1; a 6.752, b 9.241, c 18.294, α 88.9, β 89.6, γ 82.8
Mn 0.327 0.683 0.997
Mn 0.004 0.000 0.337
Mn 0.155 0.840 0.166
Mn 0.668 0.348 0.997
Zn 0.175 0.819 0.502
Zn 0.323 0.655 0.334
Zn 0.483 0.502 0.169
Zn 0.163 0.836 0.830
Zn 0.843 0.149 0.503
Zn 0.504 0.486 0.502
Cu 0.672 0.316 0.667
Cu 0.505 0.513 0.831
Cu 0.830 0.162 0.829
Cu 0.665 0.328 0.335
Ni 0.004 0.980 0.665
Ni 0.345 0.658 0.668
Ni 0.989 0.014 0.997
Ni 0.824 0.175 0.167
Cl 0.692 0.059 0.609
Cl 0.810 0.440 0.883
Cl 0.653 0.582 0.725
Cl 0.854 0.901 0.772
Cl 0.990 0.777 0.945
Cl 0.500 0.726 0.557
Cl 0.027 0.737 0.614
Cl 0.133 0.095 0.885
Cl 0.985 0.227 0.719
Cl 0.196 0.580 0.778
Cl 0.340 0.436 0.936
Cl 0.823 0.394 0.563
Cl 0.358 0.410 0.618
Cl 0.477 0.778 0.887
Cl 0.324 0.902 0.717
Cl 0.531 0.235 0.773
Cl 0.677 0.100 0.939
Cl 0.168 0.060 0.558
Cl 0.163 0.592 0.110
Cl 0.338 0.891 0.390
Cl 0.144 0.090 0.220
Cl 0.317 0.427 0.276
Cl 0.520 0.246 0.442
Cl 0.989 0.248 0.056
Cl 0.508 0.261 0.113
Cl 0.660 0.556 0.387
Cl 0.486 0.744 0.223
Cl 0.667 0.102 0.279
Cl 0.849 0.904 0.448
Cl 0.307 0.934 0.052
Cl 0.825 0.943 0.108
Cl 0.008 0.235 0.398
Cl 0.811 0.406 0.226
Cl 0.997 0.754 0.280
Cl 0.180 0.574 0.448
Cl 0.651 0.590 0.060
Mn has 6 Cl at 2.45–2.58 Å; Zn has 6 Cl at 2.35–2.60 Å; Cu has 5 or 6 Cl at 2.29–2.68 Å (uncounted ones from 2.76); Ni has 6 Cl at 2.35–2.49 Å.
Volume 20.97 Å³/atom. Energy +4.8 meV/atom.

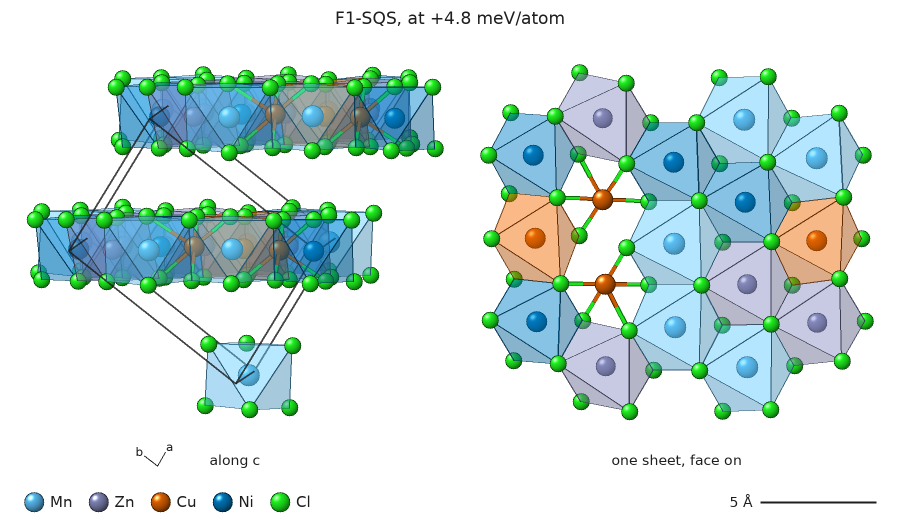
F1-SQS, at +4.8 meV/atom, seen along c (left) and as one sheet, face on (right), with its conventional cell outlined. Polyhedra are drawn round Mn, Zn, Cu and Ni where four to nine neighbours enclose it.

## Framework F2

Framework F2 was taken from state S101. In its cell of 54 atoms, Mn, Ni, Cu and Zn share sites, which gives 643242600 arrangements. With the shared sites taken as alike it has space group R-3m, and 36 symmetry operations map the cell on itself. 2087 distinct ones were relaxed. A lattice cluster expansion proposed most of them, by importance sampling, but every energy is the potential's own.

The lowest ordering of F2:
P1; a 7.106, b 9.342, c 17.873, α 99.7, β 97.6, γ 99.6
Mn 0.005 0.671 0.331
Mn 0.333 0.005 0.332
Mn 0.667 0.337 0.332
Mn 0.020 0.508 0.504
Zn 0.971 0.997 0.999
Zn 0.317 0.166 0.162
Zn 0.370 0.839 0.502
Zn 0.652 0.500 0.162
Zn 0.688 0.173 0.503
Zn 0.710 0.002 0.664
Cu 0.003 0.167 0.834
Cu 0.358 0.676 0.671
Cu 0.322 0.499 0.837
Cu 0.660 0.831 0.834
Ni 0.983 0.833 0.162
Ni 0.023 0.343 0.672
Ni 0.310 0.329 0.999
Ni 0.640 0.662 0.999
Cl 0.110 0.919 0.420
Cl 0.886 0.590 0.082
Cl 0.901 0.420 0.245
Cl 0.077 0.078 0.242
Cl 0.077 0.246 0.078
Cl 0.920 0.255 0.420
Cl 0.438 0.255 0.419
Cl 0.213 0.915 0.083
Cl 0.231 0.755 0.243
Cl 0.415 0.416 0.244
Cl 0.407 0.574 0.077
Cl 0.261 0.593 0.420
Cl 0.769 0.589 0.416
Cl 0.552 0.252 0.081
Cl 0.565 0.087 0.245
Cl 0.753 0.751 0.242
Cl 0.737 0.904 0.080
Cl 0.594 0.928 0.418
Cl 0.059 0.389 0.917
Cl 0.945 0.105 0.587
Cl 0.944 0.940 0.754
Cl 0.096 0.576 0.756
Cl 0.135 0.759 0.589
Cl 0.873 0.744 0.918
Cl 0.393 0.726 0.917
Cl 0.268 0.436 0.597
Cl 0.270 0.276 0.754
Cl 0.448 0.912 0.747
Cl 0.457 0.086 0.583
Cl 0.220 0.086 0.920
Cl 0.724 0.057 0.914
Cl 0.618 0.767 0.582
Cl 0.595 0.610 0.750
Cl 0.786 0.248 0.748
Cl 0.782 0.418 0.587
Cl 0.545 0.418 0.920
Mn has 6 Cl at 2.51–2.54 Å; Zn has 6 Cl at 2.36–2.64 Å; Cu has 5 or 6 Cl at 2.28–2.72 Å (uncounted ones from 2.75); Ni has 6 Cl at 2.35–2.47 Å.
Volume 21.06 Å³/atom. Energy +0.3 meV/atom.

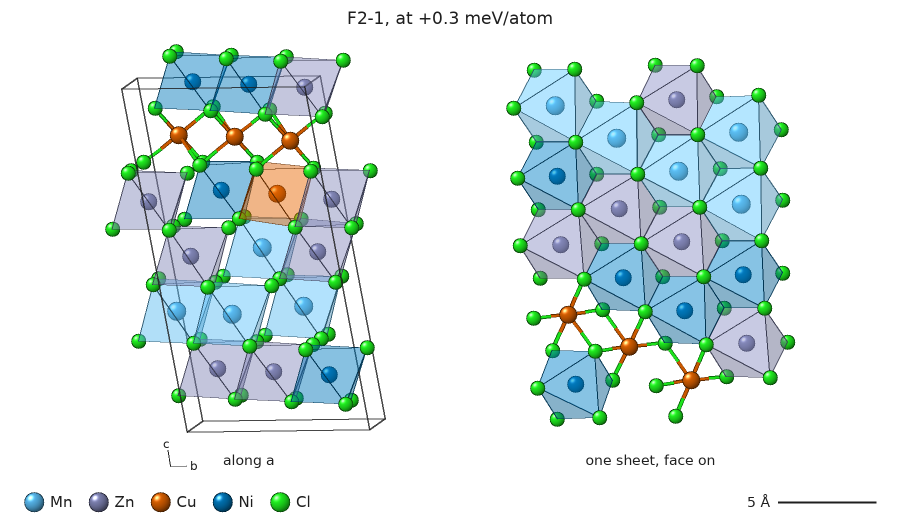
F2-1, at +0.3 meV/atom, seen along a (left) and as one sheet, face on (right), with its conventional cell outlined. Polyhedra are drawn round Mn, Zn, Cu and Ni where four to nine neighbours enclose it.

The special quasirandom structure of F2, relaxed:
P1; a 7.101, b 9.330, c 17.945, α 99.3, β 98.4, γ 99.5
Mn 0.333 0.009 0.336
Mn 0.996 0.840 0.170
Mn 0.329 0.496 0.830
Mn 0.985 0.006 0.999
Zn 0.006 0.669 0.334
Zn 0.692 0.336 0.331
Zn 0.017 0.500 0.497
Zn 0.027 0.328 0.659
Zn 0.661 0.666 0.999
Zn 0.332 0.843 0.507
Cu 0.990 0.167 0.833
Cu 0.342 0.174 0.166
Cu 0.684 0.171 0.500
Cu 0.656 0.002 0.673
Ni 0.337 0.335 0.999
Ni 0.332 0.671 0.669
Ni 0.648 0.835 0.836
Ni 0.669 0.499 0.163
Cl 0.093 0.916 0.417
Cl 0.903 0.587 0.086
Cl 0.913 0.425 0.248
Cl 0.082 0.088 0.252
Cl 0.114 0.258 0.083
Cl 0.938 0.265 0.413
Cl 0.457 0.257 0.419
Cl 0.248 0.936 0.091
Cl 0.246 0.752 0.256
Cl 0.437 0.409 0.241
Cl 0.425 0.576 0.079
Cl 0.258 0.600 0.422
Cl 0.769 0.583 0.412
Cl 0.587 0.265 0.080
Cl 0.571 0.093 0.249
Cl 0.750 0.738 0.247
Cl 0.745 0.914 0.080
Cl 0.586 0.933 0.428
Cl 0.083 0.402 0.912
Cl 0.916 0.093 0.578
Cl 0.888 0.928 0.758
Cl 0.084 0.575 0.738
Cl 0.093 0.743 0.582
Cl 0.893 0.751 0.917
Cl 0.419 0.747 0.914
Cl 0.264 0.432 0.586
Cl 0.249 0.249 0.746
Cl 0.401 0.901 0.753
Cl 0.429 0.078 0.591
Cl 0.226 0.094 0.915
Cl 0.727 0.074 0.914
Cl 0.577 0.766 0.597
Cl 0.576 0.597 0.753
Cl 0.765 0.239 0.747
Cl 0.771 0.406 0.575
Cl 0.569 0.416 0.922
Mn has 6 Cl at 2.45–2.59 Å; Zn has 6 Cl at 2.35–2.73 Å; Cu has 5 or 6 Cl at 2.29–2.74 Å (uncounted ones from 2.81); Ni has 6 Cl at 2.35–2.49 Å.
Volume 21.09 Å³/atom. Energy +5.4 meV/atom.

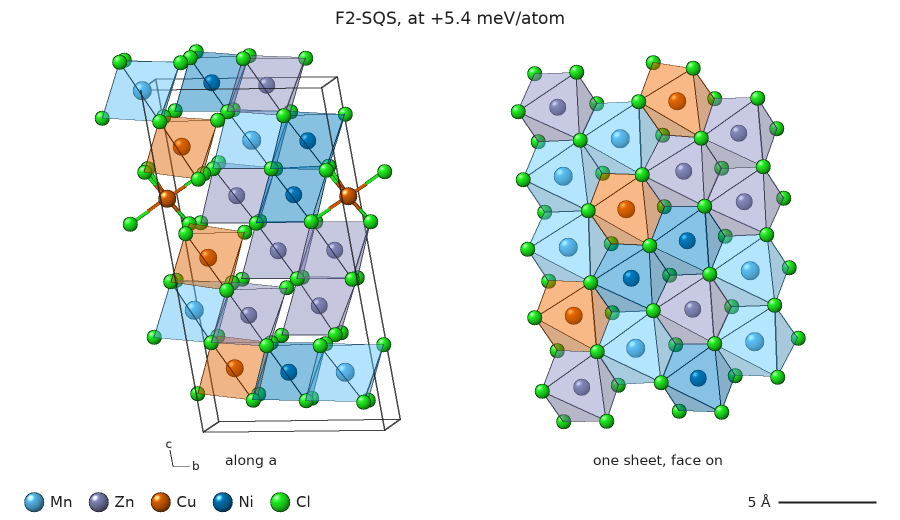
F2-SQS, at +5.4 meV/atom, seen along a (left) and as one sheet, face on (right), with its conventional cell outlined. Polyhedra are drawn round Mn, Zn, Cu and Ni where four to nine neighbours enclose it.

## Framework F3

Framework F3 was taken from state S1100. In its cell of 54 atoms, Mn, Ni, Cu and Zn share sites, which gives 643242600 arrangements. With the shared sites taken as alike it has space group C2/m, and 18 symmetry operations map the cell on itself. 2087 distinct ones were relaxed. A lattice cluster expansion proposed most of them, by importance sampling, but every energy is the potential's own.

The lowest ordering of F3:
P1; a 10.476, b 10.743, c 12.642, α 66.4, β 74.0, γ 60.9
Mn 0.640 0.224 0.249
Mn 0.696 0.776 0.750
Mn 0.307 0.890 0.250
Mn 0.974 0.558 0.249
Zn 0.698 0.112 0.747
Zn 0.362 0.112 0.746
Zn 0.973 0.891 0.249
Zn 0.030 0.444 0.751
Zn 0.640 0.558 0.249
Zn 0.306 0.225 0.248
Cu 0.024 0.126 0.741
Cu 0.036 0.778 0.750
Cu 0.367 0.432 0.757
Cu 0.356 0.775 0.751
Ni 0.973 0.225 0.249
Ni 0.640 0.890 0.249
Ni 0.306 0.558 0.249
Ni 0.692 0.445 0.751
Cl 0.915 0.417 0.627
Cl 0.070 0.281 0.365
Cl 0.218 0.494 0.131
Cl 0.802 0.179 0.860
Cl 0.946 0.720 0.635
Cl 0.076 0.621 0.367
Cl 0.210 0.821 0.132
Cl 0.789 0.503 0.869
Cl 0.927 0.076 0.629
Cl 0.061 0.962 0.367
Cl 0.204 0.167 0.131
Cl 0.812 0.835 0.864
Cl 0.589 0.387 0.638
Cl 0.742 0.288 0.367
Cl 0.877 0.487 0.131
Cl 0.475 0.139 0.871
Cl 0.582 0.712 0.638
Cl 0.728 0.628 0.366
Cl 0.871 0.836 0.131
Cl 0.467 0.478 0.870
Cl 0.601 0.049 0.627
Cl 0.737 0.945 0.367
Cl 0.884 0.161 0.131
Cl 0.446 0.835 0.863
Cl 0.274 0.385 0.636
Cl 0.395 0.295 0.366
Cl 0.537 0.502 0.131
Cl 0.120 0.170 0.862
Cl 0.256 0.736 0.633
Cl 0.403 0.613 0.367
Cl 0.551 0.826 0.131
Cl 0.145 0.480 0.870
Cl 0.247 0.076 0.628
Cl 0.410 0.954 0.367
Cl 0.544 0.153 0.132
Cl 0.135 0.820 0.866
Mn has 6 Cl at 2.50–2.55 Å; Zn has 6 Cl at 2.39–2.54 Å; Cu has 5 or 6 Cl at 2.30–2.74 Å (uncounted ones from 2.77); Ni has 6 Cl at 2.37–2.45 Å.
Volume 20.99 Å³/atom. Energy +2.0 meV/atom.

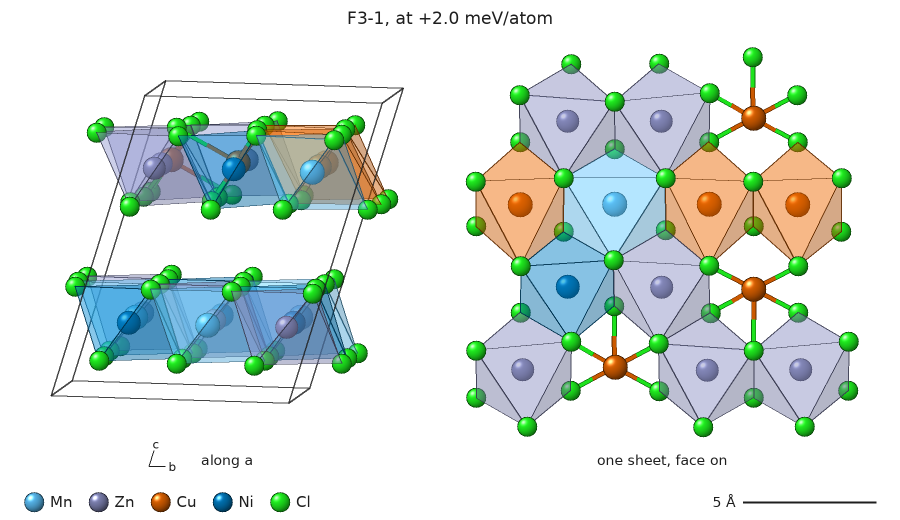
F3-1, at +2.0 meV/atom, seen along a (left) and as one sheet, face on (right), with its conventional cell outlined. Polyhedra are drawn round Mn, Zn, Cu and Ni where four to nine neighbours enclose it.

The special quasirandom structure of F3, relaxed:
P1; a 10.474, b 10.721, c 12.674, α 97.4, β 106.1, γ 119.1
Mn 0.126 0.432 0.237
Mn 0.858 0.552 0.743
Mn 0.201 0.225 0.758
Mn 0.183 0.545 0.735
Zn 0.461 0.435 0.239
Zn 0.805 0.778 0.254
Zn 0.859 0.891 0.753
Zn 0.144 0.113 0.258
Zn 0.518 0.551 0.740
Zn 0.798 0.435 0.241
Cu 0.139 0.779 0.251
Cu 0.198 0.893 0.752
Cu 0.528 0.895 0.753
Cu 0.472 0.782 0.252
Ni 0.534 0.230 0.758
Ni 0.800 0.109 0.254
Ni 0.476 0.116 0.256
Ni 0.856 0.221 0.754
Cl 0.685 0.628 0.629
Cl 0.635 0.718 0.363
Cl 0.289 0.490 0.121
Cl 0.046 0.833 0.865
Cl 0.358 0.280 0.633
Cl 0.314 0.382 0.366
Cl 0.950 0.151 0.133
Cl 0.697 0.498 0.864
Cl 0.027 0.946 0.638
Cl 0.973 0.046 0.368
Cl 0.624 0.843 0.140
Cl 0.390 0.178 0.878
Cl 0.007 0.607 0.617
Cl 0.988 0.717 0.363
Cl 0.632 0.512 0.132
Cl 0.367 0.832 0.859
Cl 0.678 0.273 0.635
Cl 0.644 0.385 0.361
Cl 0.296 0.164 0.133
Cl 0.033 0.486 0.866
Cl 0.359 0.957 0.645
Cl 0.327 0.065 0.373
Cl 0.971 0.836 0.138
Cl 0.711 0.179 0.873
Cl 0.345 0.604 0.619
Cl 0.311 0.720 0.359
Cl 0.945 0.492 0.122
Cl 0.690 0.829 0.863
Cl 0.002 0.265 0.631
Cl 0.971 0.373 0.363
Cl 0.623 0.163 0.135
Cl 0.374 0.502 0.867
Cl 0.679 0.955 0.640
Cl 0.654 0.067 0.372
Cl 0.301 0.843 0.143
Cl 0.025 0.155 0.870
Mn has 6 Cl at 2.44–2.64 Å; Zn has 6 Cl at 2.37–2.60 Å; Cu has 6 Cl at 2.32–2.70 Å; Ni has 6 Cl at 2.35–2.50 Å.
Volume 21.00 Å³/atom. Energy +7.9 meV/atom.

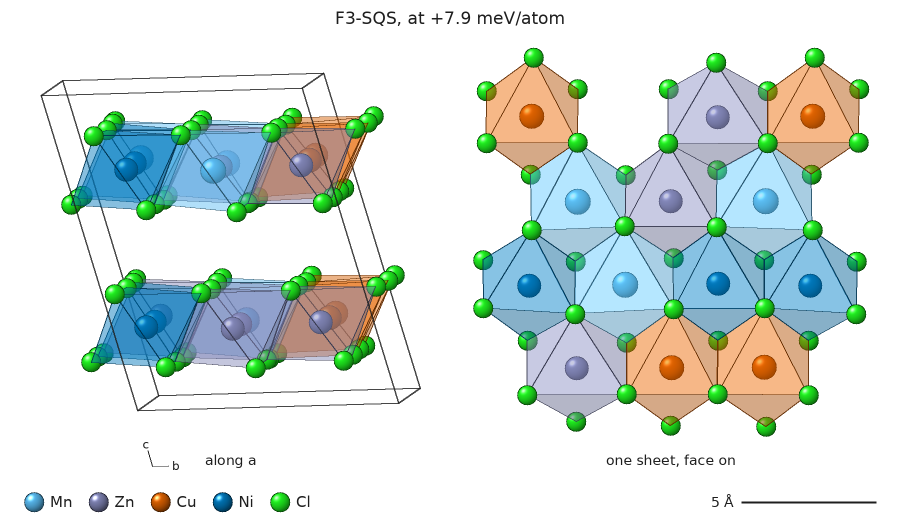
F3-SQS, at +7.9 meV/atom, seen along a (left) and as one sheet, face on (right), with its conventional cell outlined. Polyhedra are drawn round Mn, Zn, Cu and Ni.
